# The orderings of Ti2Sn3S7O28 on framework F2

The nominal charges in Ti2Sn3S7O28 are Ti +4, Sn +2, S +6 and O -2. This lists ways in which its elements can be arranged on one framework, each relaxed, atoms and cell together. These energies come from a learned interatomic potential, not from DFT, and are for static structures at zero pressure.

Framework F2 was taken from state S6. In its cell of 40 atoms, Ti and Sn share sites, which gives 10 arrangements. With the shared sites taken as alike it has space group P1, and 1 symmetry operations map the cell on itself. Symmetry leaves 10 distinct ones, and all were relaxed. In 1 the atoms left the framework as they relaxed.

The mean cell, in Å and degrees: a 4.963, b 9.287, c 11.911, α 94.9, β 97.6, γ 92.1
Its other atoms, in fractional coordinates:
S 0.107 0.833 0.321
S 0.924 0.292 0.955
S 0.597 0.654 0.663
S 0.339 0.121 0.698
S 0.336 0.661 0.958
S 0.125 0.416 0.354
S 0.463 0.089 0.154
O 0.201 0.286 0.000
O 0.697 0.679 0.555
O 0.187 0.981 0.321
O 0.856 0.818 0.376
O 0.521 0.788 0.718
O 0.775 0.150 0.938
O 0.180 0.591 0.036
O 0.053 0.269 0.373
O 0.189 0.097 0.583
O 0.215 0.038 0.777
O 0.416 0.448 0.402
O 0.237 0.799 0.931
O 0.830 0.603 0.738
O 0.314 0.755 0.391
O 0.890 0.356 0.844
O 0.368 0.546 0.640
O 0.766 0.384 0.030
O 0.061 0.757 0.205
O 0.091 0.441 0.233
O 0.619 0.080 0.693
O 0.627 0.681 0.012
O 0.968 0.520 0.417
O 0.339 0.559 0.858
O 0.351 0.277 0.738
O 0.883 0.354 0.600
O 0.612 0.583 0.226
O 0.540 0.210 0.233
O 0.646 0.977 0.150
The shared sites:
1 0.089 0.438 0.726
2 0.861 0.569 0.124
3 0.806 0.169 0.497
4 0.839 0.952 0.838
5 0.633 0.633 0.384

Each line gives the elements on the shared sites in that order, the space group before relaxing if it isn't P1, the number of arrangements that symmetry makes the same as this one, the relaxed volume in Å³/atom, and the energy in meV per atom above the lowest state of Ti2Sn3S7O28 that the search found. 

Sn Ti Sn Ti Sn, ×1, 13.37, +83.6
Sn Ti Ti Sn Sn, ×1, 13.72, +110.9
Ti Ti Sn Sn Sn, ×1, 13.62, +5.4
Sn Ti Sn Sn Ti, ×1, 13.79, +16.8
Ti Sn Sn Ti Sn, ×1, 13.31, +76.0
Ti Sn Ti Sn Sn, ×1, 13.55, +97.8
Sn Sn Ti Ti Sn, ×1, 13.16, +186.5
Sn Sn Sn Ti Ti, ×1, 13.40, +82.1
Sn Sn Ti Sn Ti, ×1, 12.82, +45.9, left the framework
Ti Sn Sn Sn Ti, ×1, 13.69, +1.7

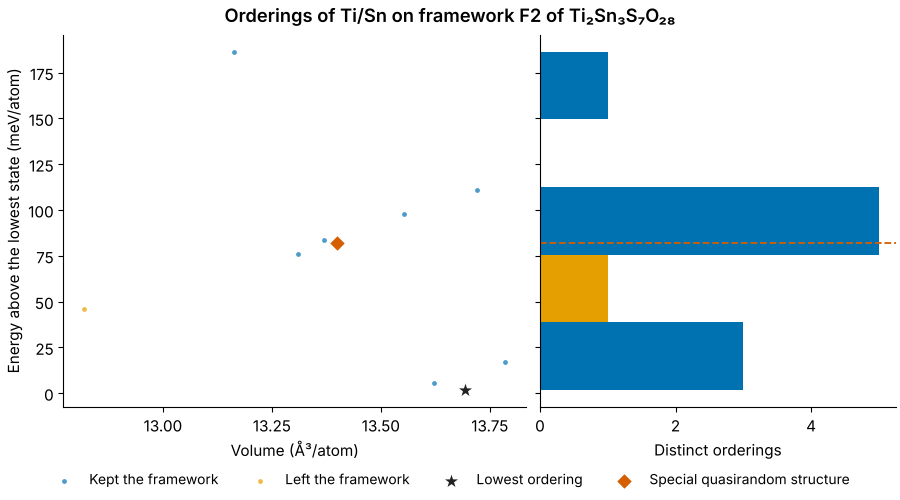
The 10 distinct orderings of Ti/Sn in the 40-atom cell of framework F2 lie from +1.7 to +186.5 meV/atom once relaxed. The special quasirandom structure lies at +82.1. The mean over all arrangements is +70.7. In 1 the atoms left the framework.
